# The orderings of TbPrHf2F14 on framework F1

The nominal charges in TbPrHf2F14 are Tb +3, Pr +3, Hf +4 and F -1. This lists ways in which its elements can be arranged on one framework, each relaxed, atoms and cell together. These energies come from a learned interatomic potential, not from DFT, and are for static structures at zero pressure.

Framework F1 was taken from state S1. In its cell of 36 atoms, Pr and Tb share sites, which gives 6 arrangements. With the shared sites taken as alike it has space group P21/c, and 4 symmetry operations map the cell on itself. Symmetry leaves 3 distinct ones, and all were relaxed.

The mean cell, in Å and degrees: a 5.671, b 9.119, c 11.347, α 107.1, β 90.0, γ 90.0
Its other atoms, in fractional coordinates:
Hf 0.468 0.980 0.706
Hf 0.978 0.520 0.794
Hf 0.478 0.479 0.206
Hf 0.967 0.020 0.294
F 0.769 0.381 0.668
F 0.131 0.447 0.482
F 0.984 0.666 0.694
F 0.772 0.575 0.295
F 0.816 0.948 0.982
F 0.269 0.618 0.331
F 0.272 0.425 0.705
F 0.492 0.631 0.110
F 0.461 0.833 0.806
F 0.699 0.621 0.891
F 0.744 0.877 0.608
F 0.177 0.665 0.922
F 0.265 0.836 0.579
F 0.992 0.368 0.890
F 0.675 0.924 0.205
F 0.314 0.054 0.018
F 0.961 0.167 0.194
F 0.679 0.118 0.831
F 0.631 0.553 0.518
F 0.175 0.077 0.796
F 0.178 0.882 0.169
F 0.453 0.132 0.611
F 0.484 0.333 0.306
F 0.765 0.165 0.422
F 0.678 0.334 0.078
F 0.244 0.123 0.392
F 0.199 0.378 0.108
F 0.954 0.868 0.389
The shared sites:
1 0.481 0.829 0.015
2 0.981 0.171 0.985
3 0.965 0.671 0.484
4 0.465 0.329 0.516

Each line gives the elements on the shared sites in that order, the space group before relaxing if it isn't P1, the number of arrangements that symmetry makes the same as this one, the relaxed volume in Å³/atom, and the energy in meV per atom above the lowest state of TbPrHf2F14 that the search found. 

Pr Tb Tb Pr, Pc, ×2, 15.57, +1.5
Pr Pr Tb Tb, P21, ×2, 15.57, 0.0
Tb Pr Tb Pr, P-1, ×2, 15.59, +0.4

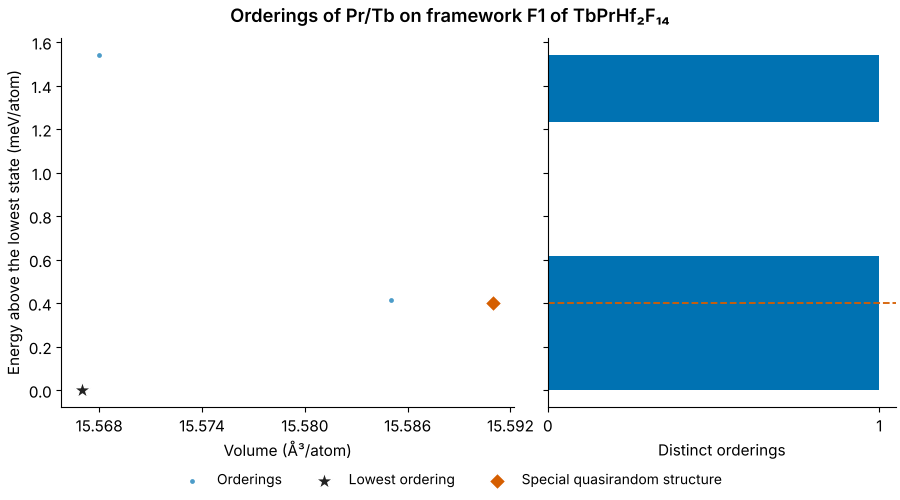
The 3 distinct orderings of Pr/Tb in the 36-atom cell of framework F1 lie from 0.0 to +1.5 meV/atom once relaxed. The special quasirandom structure lies at +0.4. The mean over all arrangements is +0.7.
